# Electron–phonon coupling and superconductivity: Er3Bi8Sb, polymorph F1

Er3Bi8Sb is treated as an alloy, with no charges.

## Electron–phonon coupling and superconductivity of Er3Bi8Sb in polymorph F1

Structure: F1-1 (Cm), 24 atoms, which stands for 81% of the polymorph's weight at 300 K; these results are for that ordering alone

Phonons scatter a metal's electrons between states at the Fermi level, and the strength λ of that scattering sets their extra mass and whether they pair. It is λ = N Σ ⟨|∂H/∂q|²⟩/ω², summed over the modes of a supercell, where N is its density of states for one spin, q is a mode's mass-weighted amplitude, and the mean is over pairs of states at the Fermi level.

The modes are sorted by frequency into groups. A group's modes are displaced together, each by A/ω with a random sign, so that the mean square change ΔH of the Hamiltonian is A² times the group's sum, apart from cross terms that average out over patterns of signs. A is set so that no atom moves by more than 0.04 Å. VASP calculates each arrangement forward and reversed. Its Hamiltonian is rebuilt among the states at rest within 2 eV of the Fermi level, from its levels and the overlaps of the smooth orbitals, and ΔH is half the difference of the two.

Gaussians stand for the Fermi surface, and their width is their standard deviation. S is the weighted sum of |ΔH|² over pairs of different states, and P their weight. Pairs that lie too close in wave vector for the supercell to tell apart have the rest of the weight, n² − P, where n is the mesh's own density of states. They take D, the variance of the states' own shifts. So the mean square is [S + (n² − P) D]/n², or S/P where P exceeds n².

The modes are those of the learned potential PET-MAD. The same runs correct their stiffness: r is DFT's restoring work on a group, −Σ F·u over the atoms' forces and displacements, over the potential's, which is A² for each mode. A group's coupling is then λ = N × mean square/(A² r), and its frequency is the potential's times √r.

### The density of states

The electron density of the primitive cell of 24 atoms was converged on a mesh of 6×3×2, in r²SCAN+rVV10:

```
ENCUT = 500
EDIFF = 2.4e-06
NBANDS = 200
ISMEAR = 0
SIGMA = 0.15
METAGGA = R2SCAN
LUSE_VDW = True
BPARAM = 11.95
CPARAM = 0.0093
ISYM = -1
```

```
       N       E                     dE             d eps       ncg     rms          rms(c)
DAV:   1    -0.119009952635E+04   -0.11901E+04   -0.63467E+00 11560   0.193E+01    0.230E+00
DAV:   2    -0.119011900675E+04   -0.19480E-01   -0.12343E+00 11430   0.130E+01    0.164E+00
DAV:   3    -0.119013602864E+04   -0.17022E-01   -0.47677E-01 13920   0.637E+00    0.134E+00
DAV:   4    -0.119015531934E+04   -0.19291E-01   -0.15871E-01 12510   0.262E+00    0.872E-01
DAV:   5    -0.119016138043E+04   -0.60611E-02   -0.36833E-02 12680   0.197E+00    0.267E-01
DAV:   6    -0.119016231519E+04   -0.93477E-03   -0.12146E-02 12210   0.104E+00    0.651E-02
DAV:   7    -0.119016253286E+04   -0.21766E-03   -0.46704E-03 13700   0.558E-01    0.433E-02
DAV:   8    -0.119016268914E+04   -0.15628E-03   -0.15540E-03 13140   0.256E-01    0.255E-02
DAV:   9    -0.119016272769E+04   -0.38547E-04   -0.42839E-04 12360   0.157E-01    0.163E-02
DAV:  10    -0.119016274436E+04   -0.16675E-04   -0.16014E-04 11100   0.660E-02    0.709E-03
DAV:  11    -0.119016274671E+04   -0.23439E-05   -0.50945E-05  6560   0.505E-02    0.370E-03
DAV:  12    -0.119016274687E+04   -0.16120E-06   -0.22016E-05  5800   0.290E-02
   1 F= -.11901627E+04 E0= -.11901261E+04  d E =-.732406E-01
 E-fermi :   3.6789
```

With that density and the kinetic-energy density held, the levels were found again on a mesh of 12×5×3, where the electrons fill them to 3.6934 eV. That mesh gives:

| Gaussians' width (eV) | States per eV, spin and cell at the Fermi level |
| --- | --- |
| 0.05 | 3.0786 |
| 0.1 | 2.8018 |
| 0.15 | 2.8679 |
| 0.2 | 3.1134 |
| 0.3 | 3.7030 |

With Gaussians of 0.1 eV, from −1 to +1 eV about the Fermi level in steps of 0.05 eV, it is:

```
7.553 7.376 7.367 7.470 7.539 7.453 7.208 6.933 6.786 6.813 6.915 6.917 6.687 6.182 5.464 4.680 4.014 3.574 3.316 3.094 2.802 2.471 2.228 2.173 2.304 2.542 2.820 3.143 3.572 4.141 4.815 5.492 6.040 6.359 6.454 6.428 6.406 6.449 6.540 6.621 6.646
```

λ and the Sommerfeld coefficient take the density of states at 0.1 eV, 0.233 per eV and atom, the narrowest width that agrees within a tenth with the 0.229 of the carriers' calculation, which interpolates the bands and smears them as at 300 K. Their difference is taken as its error, which that choice keeps under a tenth.

### The main supercell, of 72 atoms

Its vectors are 11.22, 12.75 and 16.98 Å long. The potential's phonons, in THz, are:

```
0.47 0.65 0.65 0.67 0.71 0.75 0.80 0.80 0.84 0.86 0.86 0.88 0.88 0.88 0.89 0.93
0.94 0.94 0.98 0.99 0.99 1.00 1.02 1.02 1.06 1.06 1.08 1.09 1.10 1.10 1.11 1.12
1.12 1.12 1.14 1.14 1.14 1.19 1.19 1.25 1.25 1.26 1.30 1.30 1.30 1.31 1.31 1.31
1.34 1.34 1.35 1.35 1.39 1.42 1.42 1.42 1.44 1.44 1.46 1.46 1.47 1.48 1.49 1.49
1.53 1.53 1.59 1.59 1.61 1.61 1.63 1.65 1.66 1.66 1.69 1.70 1.71 1.71 1.73 1.73
1.78 1.78 1.78 1.81 1.81 1.83 1.85 1.85 1.85 1.87 1.87 1.89 1.89 1.93 1.96 1.96
1.97 1.99 1.99 2.01 2.01 2.04 2.04 2.08 2.09 2.10 2.10 2.10 2.12 2.12 2.12 2.14
2.14 2.15 2.18 2.19 2.19 2.20 2.23 2.23 2.27 2.27 2.27 2.27 2.27 2.29 2.29 2.30
2.35 2.35 2.35 2.35 2.38 2.44 2.45 2.45 2.47 2.49 2.49 2.50 2.54 2.54 2.54 2.54
2.56 2.60 2.60 2.62 2.63 2.63 2.64 2.65 2.65 2.68 2.70 2.70 2.72 2.72 2.77 2.78
2.78 2.78 2.80 2.80 2.84 2.88 2.88 2.88 2.93 2.93 2.94 2.96 2.96 2.98 2.98 3.02
3.02 3.07 3.08 3.09 3.09 3.09 3.12 3.14 3.14 3.20 3.20 3.21 3.21 3.25 3.25 3.27
3.40 3.40 3.40 3.41 3.41 3.42 3.46 3.46 3.49 3.52 3.53 3.53 3.61 3.62 3.62 3.62
3.71 3.75 3.75 3.81 3.81
```

| Group | Modes | From (THz) | To (THz) | Geometric mean (THz) | Share on Sb | Share on Er | Share on Bi |
| --- | --- | --- | --- | --- | --- | --- | --- |
| 1 | 18 | 0.47 | 0.94 | 0.79 | 0.02 | 0.10 | 0.89 |
| 2 | 35 | 0.98 | 1.39 | 1.17 | 0.02 | 0.12 | 0.86 |
| 3 | 43 | 1.42 | 1.96 | 1.67 | 0.05 | 0.21 | 0.74 |
| 4 | 60 | 1.97 | 2.70 | 2.32 | 0.08 | 0.23 | 0.69 |
| 5 | 57 | 2.72 | 3.81 | 3.19 | 0.17 | 0.44 | 0.39 |

At rest, on a 3×2×2 mesh of 6 distinct wave vectors, VASP gave the lines below. Each batch of displaced runs had its own run at rest, so n and P can differ in their last digits from those shown.

```
       N       E                     dE             d eps       ncg     rms          rms(c)
DAV:   1    -0.357031393454E+04   -0.35703E+04   -0.17616E+01 10545   0.183E+01    0.413E+00
DAV:   2    -0.357035005141E+04   -0.36117E-01   -0.35847E+00 12165   0.129E+01    0.347E+00
DAV:   3    -0.357046163292E+04   -0.11158E+00   -0.12669E+00 13500   0.548E+00    0.269E+00
DAV:   4    -0.357050510213E+04   -0.43469E-01   -0.35175E-01 12090   0.347E+00    0.135E+00
DAV:   5    -0.357051380890E+04   -0.87068E-02   -0.11370E-01 12210   0.217E+00    0.236E-01
DAV:   6    -0.357051804232E+04   -0.42334E-02   -0.47445E-02 12870   0.115E+00    0.154E-01
DAV:   7    -0.357051952455E+04   -0.14822E-02   -0.16779E-02 13575   0.623E-01    0.125E-01
DAV:   8    -0.357051993900E+04   -0.41445E-03   -0.41921E-03 13575   0.292E-01    0.713E-02
DAV:   9    -0.357052010981E+04   -0.17081E-03   -0.16007E-03 12840   0.184E-01    0.306E-02
DAV:  10    -0.357052015156E+04   -0.41745E-04   -0.59604E-04 10110   0.115E-01    0.139E-02
DAV:  11    -0.357052016557E+04   -0.14014E-04   -0.25847E-04  8235   0.741E-02    0.727E-03
DAV:  12    -0.357052017160E+04   -0.60303E-05   -0.10734E-04  6120   0.528E-02    0.521E-03
DAV:  13    -0.357052017035E+04    0.12508E-05   -0.45882E-05  5970   0.374E-02
   1 F= -.35705202E+04 E0= -.35704285E+04  d E =-.183328E+00
 E-fermi :   3.7169
```

The root mean square force is 0.019 eV/Å. The levels within 0.45 eV of the Fermi level, measured from it, are:

```
(0, 0.25, −0.25): −0.388 −0.300 −0.212 −0.133 0.000 0.001 0.174 0.238
(0, 0.25, 0.25): −0.405 −0.391 −0.353 −0.240 −0.091 0.049 0.079 0.146 0.195 0.378
(0.333, −0.25, −0.25): −0.383 −0.376 −0.360 −0.346 −0.320 −0.130 0.082 0.330 0.399
(0.333, −0.25, 0.25): −0.418 −0.344 −0.315 −0.277 −0.160 0.192 0.263 0.346
(0.333, 0.25, −0.25): −0.444 −0.349 −0.317 −0.284 −0.273 −0.170 −0.143 −0.082 0.026 0.071 0.268 0.271 0.383
(0.333, 0.25, 0.25): −0.400 −0.377 −0.241 −0.224 −0.161 0.090 0.138 0.191 0.342 0.437
```

With Gaussians of 0.15 eV this mesh has n = 8.8953 states per eV and spin, and its pairs of different states have the weight P = 73.2655 per eV².

As an example of the elements, these are the sizes in meV of pattern 1's ΔH among the levels nearest the Fermi level at (0.333, 0.25, −0.25), which lie at −0.170, −0.143, −0.082, 0.026, 0.071 and 0.268 eV:

```
Group 1
  10.02    3.49    3.24    2.83    3.46    3.65
   3.49    3.19    1.60    2.32    3.34    3.30
   3.24    1.60    2.81    1.77    2.35    2.83
   2.83    2.32    1.77    3.41    4.71    3.59
   3.46    3.34    2.35    4.71    7.30    5.13
   3.65    3.30    2.83    3.59    5.13    5.50
Group 2
  13.31    4.26    2.78    9.24    4.68    7.63
   4.26    1.63    0.86    5.01    4.98    1.34
   2.78    0.86    1.36    1.54    0.61    3.03
   9.24    5.01    1.54    8.41    2.79    3.50
   4.68    4.98    0.61    2.79    2.12    3.46
   7.63    1.34    3.03    3.50    3.46   12.57
Group 3
  13.93    2.08    4.88   11.90    1.71    2.77
   2.08    5.01    4.66    6.14    6.11    2.18
   4.88    4.66    0.87    3.73    3.12    6.89
  11.90    6.14    3.73   18.10    2.45    3.02
   1.71    6.11    3.12    2.45    2.78    2.26
   2.77    2.18    6.89    3.02    2.26   12.34
Group 4
   7.65    4.10    6.20    0.19    0.80    2.39
   4.10    1.44    4.91    2.25    5.62    2.95
   6.20    4.91    6.18    0.76    5.73    5.21
   0.19    2.25    0.76    4.61    3.09    3.29
   0.80    5.62    5.73    3.09    1.08    2.46
   2.39    2.95    5.21    3.29    2.46    5.38
Group 5
   4.99    4.24    1.67    3.05    0.68    2.01
   4.24    4.41    1.17    2.60    1.38    0.80
   1.67    1.17    1.29    1.24    1.61    1.47
   3.05    2.60    1.24    7.16    4.12    1.56
   0.68    1.38    1.61    4.12    2.24    2.48
   2.01    0.80    1.47    1.56    2.48    4.01
```

Pattern 1. VASP's last line for each group, forward and then reversed:

```
   1 F= -.35705102E+04 E0= -.35704188E+04  d E =-.182969E+00
   1 F= -.35705127E+04 E0= -.35704207E+04  d E =-.183947E+00
   1 F= -.35705044E+04 E0= -.35704116E+04  d E =-.185656E+00
   1 F= -.35705002E+04 E0= -.35704094E+04  d E =-.181662E+00
   1 F= -.35704752E+04 E0= -.35703850E+04  d E =-.180331E+00
   1 F= -.35704829E+04 E0= -.35703895E+04  d E =-.186853E+00
   1 F= -.35704511E+04 E0= -.35703598E+04  d E =-.182662E+00
   1 F= -.35704560E+04 E0= -.35703635E+04  d E =-.185168E+00
   1 F= -.35704642E+04 E0= -.35703717E+04  d E =-.185086E+00
   1 F= -.35704653E+04 E0= -.35703742E+04  d E =-.182287E+00
```

| Group | A² (meV) | DFT's work (meV) | S (meV²/eV²) | D (meV²) | Mean square (meV²) | Its λ |
| --- | --- | --- | --- | --- | --- | --- |
| 1 | 0.6513 | 16.10 | 809.450 | 13.293 | 11.214 | 0.1038 |
| 2 | 0.7635 | 40.41 | 926.874 | 28.470 | 13.823 | 0.1056 |
| 3 | 1.5373 | 81.43 | 1795.679 | 38.949 | 25.579 | 0.1187 |
| 4 | 1.7723 | 130.02 | 1325.654 | 14.974 | 17.863 | 0.0689 |
| 5 | 1.5884 | 109.95 | 561.194 | 13.426 | 8.087 | 0.0354 |

Pattern 2. VASP's last line for each group, forward and then reversed:

```
   1 F= -.35705164E+04 E0= -.35704243E+04  d E =-.184147E+00
   1 F= -.35705143E+04 E0= -.35704229E+04  d E =-.182701E+00
   1 F= -.35705025E+04 E0= -.35704114E+04  d E =-.182147E+00
   1 F= -.35705067E+04 E0= -.35704142E+04  d E =-.184950E+00
   1 F= -.35704773E+04 E0= -.35703864E+04  d E =-.181824E+00
   1 F= -.35704759E+04 E0= -.35703831E+04  d E =-.185453E+00
   1 F= -.35704281E+04 E0= -.35703353E+04  d E =-.185578E+00
   1 F= -.35704361E+04 E0= -.35703450E+04  d E =-.182281E+00
   1 F= -.35704638E+04 E0= -.35703726E+04  d E =-.182355E+00
   1 F= -.35704584E+04 E0= -.35703659E+04  d E =-.184857E+00
```

| Group | A² (meV) | DFT's work (meV) | S (meV²/eV²) | D (meV²) | Mean square (meV²) | Its λ |
| --- | --- | --- | --- | --- | --- | --- |
| 1 | 0.3750 | 9.17 | 339.047 | 6.561 | 4.771 | 0.0767 |
| 2 | 0.6459 | 29.98 | 1208.889 | 15.496 | 16.426 | 0.1484 |
| 3 | 1.6614 | 82.79 | 1727.879 | 19.916 | 23.311 | 0.1001 |
| 4 | 2.3129 | 171.97 | 1854.614 | 17.452 | 24.731 | 0.0731 |
| 5 | 1.7467 | 119.56 | 852.846 | 6.720 | 11.276 | 0.0448 |

Pattern 3. VASP's last line for each group, forward and then reversed:

```
   1 F= -.35705117E+04 E0= -.35704192E+04  d E =-.185018E+00
   1 F= -.35705124E+04 E0= -.35704216E+04  d E =-.181706E+00
   1 F= -.35704973E+04 E0= -.35704044E+04  d E =-.185747E+00
   1 F= -.35704999E+04 E0= -.35704092E+04  d E =-.181334E+00
   1 F= -.35704855E+04 E0= -.35703937E+04  d E =-.183514E+00
   1 F= -.35704704E+04 E0= -.35703783E+04  d E =-.184112E+00
   1 F= -.35704523E+04 E0= -.35703598E+04  d E =-.185006E+00
   1 F= -.35704562E+04 E0= -.35703649E+04  d E =-.182762E+00
   1 F= -.35704475E+04 E0= -.35703560E+04  d E =-.182946E+00
   1 F= -.35704513E+04 E0= -.35703593E+04  d E =-.184061E+00
```

| Group | A² (meV) | DFT's work (meV) | S (meV²/eV²) | D (meV²) | Mean square (meV²) | Its λ |
| --- | --- | --- | --- | --- | --- | --- |
| 1 | 0.5563 | 14.54 | 685.940 | 10.060 | 9.414 | 0.1020 |
| 2 | 0.8762 | 45.52 | 992.974 | 35.510 | 15.180 | 0.1011 |
| 3 | 1.6501 | 81.24 | 1255.722 | 28.075 | 17.948 | 0.0776 |
| 4 | 1.7565 | 129.23 | 1063.820 | 16.681 | 14.679 | 0.0571 |
| 5 | 2.0360 | 141.15 | 703.350 | 14.211 | 9.941 | 0.0339 |

Here N = 3 × 2.8018 = 8.4055 per eV, which is kept at every width. Averaged over the patterns:

| Group | r | Frequency times √r (THz) | λ at 0.05 eV | λ at 0.1 eV | λ at 0.15 eV | λ at 0.2 eV | λ at 0.3 eV |
| --- | --- | --- | --- | --- | --- | --- | --- |
| 1 | 1.394 | 0.93 | 0.0530 | 0.0883 | 0.0942 | 0.0925 | 0.0873 |
| 2 | 1.441 | 1.40 | 0.0899 | 0.1155 | 0.1183 | 0.1155 | 0.1067 |
| 3 | 1.179 | 1.81 | 0.0647 | 0.0947 | 0.0988 | 0.0970 | 0.0932 |
| 4 | 1.229 | 2.57 | 0.0610 | 0.0645 | 0.0664 | 0.0692 | 0.0730 |
| 5 | 1.210 | 3.51 | 0.0436 | 0.0372 | 0.0380 | 0.0394 | 0.0419 |
| Sum |  |  | 0.3123 | 0.4002 | 0.4157 | 0.4136 | 0.4022 |

### The small supercell, of 24 atoms

Its vectors are 4.25, 10.39 and 16.98 Å long. The potential's phonons, in THz, are:

```
0.47 0.67 0.71 0.75 0.84 0.88 0.89 0.93 0.98 1.00 1.08 1.09 1.11 1.12 1.14 1.26
1.30 1.31 1.39 1.42 1.47 1.48 1.63 1.65 1.69 1.70 1.78 1.83 1.85 1.93 1.98 2.08
2.09 2.10 2.12 2.15 2.18 2.20 2.27 2.29 2.29 2.30 2.38 2.44 2.47 2.50 2.56 2.62
2.64 2.68 2.77 2.78 2.84 2.88 2.94 2.96 2.96 3.07 3.08 3.09 3.12 3.27 3.40 3.42
3.49 3.52 3.61 3.62 3.71
```

| Group | Modes | From (THz) | To (THz) | Geometric mean (THz) | Share on Sb | Share on Er | Share on Bi |
| --- | --- | --- | --- | --- | --- | --- | --- |
| 1 | 7 | 0.47 | 0.89 | 0.73 | 0.03 | 0.14 | 0.83 |
| 2 | 11 | 0.93 | 1.31 | 1.11 | 0.02 | 0.12 | 0.86 |
| 3 | 12 | 1.39 | 1.93 | 1.64 | 0.06 | 0.20 | 0.74 |
| 4 | 20 | 1.98 | 2.68 | 2.31 | 0.07 | 0.24 | 0.69 |
| 5 | 19 | 2.77 | 3.71 | 3.17 | 0.17 | 0.41 | 0.41 |

At rest, on a 6×3×2 mesh of 18 distinct wave vectors, VASP gave the lines below. Each batch of displaced runs had its own run at rest, so n and P can differ in their last digits from those shown.

```
       N       E                     dE             d eps       ncg     rms          rms(c)
DAV:   1    -0.119019442586E+04   -0.11902E+04   -0.61722E+00 11260   0.210E+01    0.240E+00
DAV:   2    -0.119013794434E+04    0.56482E-01   -0.20164E+00 11450   0.165E+01    0.174E+00
DAV:   3    -0.119012367626E+04    0.14268E-01   -0.63383E-01 13290   0.760E+00    0.137E+00
DAV:   4    -0.119015370114E+04   -0.30025E-01   -0.24703E-01 12620   0.310E+00    0.940E-01
DAV:   5    -0.119016133505E+04   -0.76339E-02   -0.52186E-02 12860   0.229E+00    0.411E-01
DAV:   6    -0.119016210871E+04   -0.77366E-03   -0.18298E-02 12330   0.128E+00    0.951E-02
DAV:   7    -0.119016243845E+04   -0.32974E-03   -0.69621E-03 13080   0.716E-01    0.531E-02
DAV:   8    -0.119016264915E+04   -0.21070E-03   -0.25849E-03 13340   0.339E-01    0.407E-02
DAV:   9    -0.119016272038E+04   -0.71231E-04   -0.61916E-04 12740   0.181E-01    0.154E-02
DAV:  10    -0.119016273950E+04   -0.19120E-04   -0.18861E-04 12160   0.839E-02    0.116E-02
DAV:  11    -0.119016274531E+04   -0.58115E-05   -0.61122E-05  8070   0.485E-02    0.352E-03
DAV:  12    -0.119016274705E+04   -0.17396E-05   -0.23060E-05  6060   0.323E-02
   1 F= -.11901627E+04 E0= -.11901261E+04  d E =-.732416E-01
 E-fermi :   3.6789
```

The root mean square force is 0.028 eV/Å. The levels within 0.45 eV of the Fermi level, measured from it, are:

```
(0.083, −0.333, −0.25): −0.434 −0.236 −0.123 0.194
(0.083, −0.333, 0.25): −0.440 −0.316 −0.227 −0.051 0.072 0.412
(0.083, 0, −0.25): −0.327 −0.204 −0.093 0.097 0.244
(0.083, 0, 0.25): −0.359 −0.166 −0.090 0.133 0.276
(0.083, 0.333, −0.25): −0.433 −0.297 −0.196 −0.095 0.126 0.387
(0.083, 0.333, 0.25): −0.437 −0.262 −0.140 0.178
(0.25, −0.333, −0.25): −0.405 −0.024
(0.25, −0.333, 0.25): −0.290 −0.114
(0.25, 0, −0.25): −0.364 −0.292
(0.25, 0, 0.25): −0.427 −0.287
(0.25, 0.333, −0.25): −0.065
(0.25, 0.333, 0.25): −0.223 −0.056
(0.417, −0.333, −0.25): −0.397 −0.041 0.413
(0.417, −0.333, 0.25): −0.422 −0.131
(0.417, 0, −0.25): −0.287 −0.218 0.002 0.379
(0.417, 0, 0.25): −0.370 0.137 0.278 0.346
(0.417, 0.333, −0.25): −0.405 −0.048 0.413
(0.417, 0.333, 0.25): −0.415 −0.382 −0.123
```

With Gaussians of 0.15 eV this mesh has n = 3.3287 states per eV and spin, and its pairs of different states have the weight P = 7.9893 per eV².

As an example of the elements, these are the sizes in meV of pattern 1's ΔH among the levels nearest the Fermi level at (0.083, 0, −0.25), which lie at −0.452, −0.327, −0.204, −0.093, 0.097 and 0.244 eV:

```
Group 1
   1.06    2.06    2.52    2.73    1.56    2.77
   2.06    8.82    1.75    9.02    0.91    2.96
   2.52    1.75    1.07    6.54    3.15    7.22
   2.73    9.02    6.54    2.53    4.31    2.98
   1.56    0.91    3.15    4.31    0.24    0.96
   2.77    2.96    7.22    2.98    0.96    5.67
Group 2
   2.49    6.97    5.41    3.61    8.79    8.91
   6.97    1.22   12.34    5.02    8.67    7.37
   5.41   12.34   11.13    4.98    7.34    9.45
   3.61    5.02    4.98    4.90    9.67    0.68
   8.79    8.67    7.34    9.67    3.70    4.36
   8.91    7.37    9.45    0.68    4.36    0.10
Group 3
   9.92    9.02    7.76    0.86    4.57    5.99
   9.02    2.40    5.31    0.21    6.04    3.11
   7.76    5.31    3.58    8.56    1.30    8.28
   0.86    0.21    8.56    0.37    6.88    4.30
   4.57    6.04    1.30    6.88    1.70    2.63
   5.99    3.11    8.28    4.30    2.63    3.73
Group 4
  17.08    4.68    5.83   10.32   16.68    2.26
   4.68    5.30    3.22   13.90    8.06   11.49
   5.83    3.22   26.75    4.94    7.87    8.15
  10.32   13.90    4.94    4.09    8.54    6.55
  16.68    8.06    7.87    8.54    5.67   18.10
   2.26   11.49    8.15    6.55   18.10    4.85
Group 5
   2.40    8.29    4.67    3.88    9.37    9.22
   8.29    4.50    1.86    4.29    5.24   14.71
   4.67    1.86   10.35   11.60   10.85    6.43
   3.88    4.29   11.60   10.02    3.64    3.39
   9.37    5.24   10.85    3.64    9.33    2.60
   9.22   14.71    6.43    3.39    2.60    3.88
```

Pattern 1. VASP's last line for each group, forward and then reversed:

```
   1 F= -.11901575E+04 E0= -.11901207E+04  d E =-.736395E-01
   1 F= -.11901617E+04 E0= -.11901253E+04  d E =-.728529E-01
   1 F= -.11901514E+04 E0= -.11901141E+04  d E =-.746273E-01
   1 F= -.11901565E+04 E0= -.11901206E+04  d E =-.717655E-01
   1 F= -.11901483E+04 E0= -.11901116E+04  d E =-.734963E-01
   1 F= -.11901578E+04 E0= -.11901212E+04  d E =-.731847E-01
   1 F= -.11901290E+04 E0= -.11900921E+04  d E =-.737876E-01
   1 F= -.11901344E+04 E0= -.11900980E+04  d E =-.729490E-01
   1 F= -.11901253E+04 E0= -.11900882E+04  d E =-.740130E-01
   1 F= -.11901252E+04 E0= -.11900887E+04  d E =-.729137E-01
```

| Group | A² (meV) | DFT's work (meV) | S (meV²/eV²) | D (meV²) | Mean square (meV²) | Its λ |
| --- | --- | --- | --- | --- | --- | --- |
| 1 | 0.5466 | 6.46 | 240.397 | 25.063 | 28.687 | 0.0778 |
| 2 | 1.2208 | 16.75 | 295.053 | 70.839 | 46.390 | 0.0799 |
| 3 | 1.2879 | 19.75 | 354.234 | 90.159 | 57.121 | 0.0995 |
| 4 | 2.4566 | 62.20 | 931.753 | 146.057 | 124.835 | 0.1155 |
| 5 | 3.3173 | 75.54 | 402.562 | 45.953 | 49.150 | 0.0345 |

Pattern 2. VASP's last line for each group, forward and then reversed:

```
   1 F= -.11901608E+04 E0= -.11901239E+04  d E =-.738053E-01
   1 F= -.11901616E+04 E0= -.11901252E+04  d E =-.727432E-01
   1 F= -.11901547E+04 E0= -.11901184E+04  d E =-.726491E-01
   1 F= -.11901524E+04 E0= -.11901155E+04  d E =-.739273E-01
   1 F= -.11901380E+04 E0= -.11901010E+04  d E =-.739890E-01
   1 F= -.11901439E+04 E0= -.11901075E+04  d E =-.728580E-01
   1 F= -.11901368E+04 E0= -.11900998E+04  d E =-.739740E-01
   1 F= -.11901410E+04 E0= -.11901046E+04  d E =-.728683E-01
   1 F= -.11901112E+04 E0= -.11900741E+04  d E =-.740853E-01
   1 F= -.11901183E+04 E0= -.11900820E+04  d E =-.725993E-01
```

| Group | A² (meV) | DFT's work (meV) | S (meV²/eV²) | D (meV²) | Mean square (meV²) | Its λ |
| --- | --- | --- | --- | --- | --- | --- |
| 1 | 0.2593 | 3.19 | 171.967 | 13.958 | 19.414 | 0.1110 |
| 2 | 1.2921 | 20.25 | 427.930 | 51.268 | 52.922 | 0.0861 |
| 3 | 2.9204 | 42.89 | 852.325 | 54.720 | 92.188 | 0.0708 |
| 4 | 1.9368 | 47.37 | 408.250 | 61.488 | 53.999 | 0.0634 |
| 5 | 4.1301 | 96.36 | 556.235 | 70.131 | 69.764 | 0.0393 |

Pattern 3. VASP's last line for each group, forward and then reversed:

```
   1 F= -.11901622E+04 E0= -.11901256E+04  d E =-.732052E-01
   1 F= -.11901538E+04 E0= -.11901171E+04  d E =-.734176E-01
   1 F= -.11901525E+04 E0= -.11901154E+04  d E =-.742518E-01
   1 F= -.11901586E+04 E0= -.11901225E+04  d E =-.722132E-01
   1 F= -.11901531E+04 E0= -.11901164E+04  d E =-.734316E-01
   1 F= -.11901455E+04 E0= -.11901088E+04  d E =-.732676E-01
   1 F= -.11901224E+04 E0= -.11900858E+04  d E =-.731742E-01
   1 F= -.11901291E+04 E0= -.11900923E+04  d E =-.736539E-01
   1 F= -.11901256E+04 E0= -.11900881E+04  d E =-.748720E-01
   1 F= -.11901256E+04 E0= -.11900896E+04  d E =-.720605E-01
```

| Group | A² (meV) | DFT's work (meV) | S (meV²/eV²) | D (meV²) | Mean square (meV²) | Its λ |
| --- | --- | --- | --- | --- | --- | --- |
| 1 | 0.7271 | 11.30 | 244.734 | 65.646 | 40.400 | 0.0824 |
| 2 | 0.9325 | 13.61 | 318.857 | 56.366 | 44.501 | 0.1003 |
| 3 | 1.7610 | 26.33 | 405.612 | 46.792 | 49.660 | 0.0632 |
| 4 | 3.0144 | 72.85 | 747.427 | 84.622 | 91.061 | 0.0687 |
| 5 | 3.2870 | 74.21 | 335.283 | 76.632 | 51.637 | 0.0365 |

Here N = 1 × 2.8018 = 2.8018 per eV, which is kept at every width. Averaged over the patterns:

| Group | r | Frequency times √r (THz) | λ at 0.05 eV | λ at 0.1 eV | λ at 0.15 eV | λ at 0.2 eV | λ at 0.3 eV |
| --- | --- | --- | --- | --- | --- | --- | --- |
| 1 | 1.889 | 1.00 | 0.0834 | 0.0924 | 0.0904 | 0.0898 | 0.0863 |
| 2 | 1.333 | 1.29 | 0.1142 | 0.0945 | 0.0888 | 0.0864 | 0.0848 |
| 3 | 1.249 | 1.84 | 0.0733 | 0.0827 | 0.0778 | 0.0724 | 0.0662 |
| 4 | 1.232 | 2.56 | 0.0668 | 0.0814 | 0.0825 | 0.0819 | 0.0815 |
| 5 | 1.205 | 3.48 | 0.0336 | 0.0348 | 0.0368 | 0.0396 | 0.0436 |
| Sum |  |  | 0.3713 | 0.3858 | 0.3763 | 0.3702 | 0.3625 |

### The coupling and the temperature

| Gaussians' width (eV) | States per eV and atom at the Fermi level | λ in 72 atoms, at a fixed density of states | λ in 24 atoms, at a fixed density of states |
| --- | --- | --- | --- |
| 0.05 | 0.2565 | 0.312 | 0.371 |
| 0.1 | 0.2335 | 0.400 | 0.386 |
| 0.15 | 0.2390 | 0.416 | 0.376 |
| 0.2 | 0.2594 | 0.414 | 0.370 |
| 0.3 | 0.3086 | 0.402 | 0.363 |

The main supercell's patterns give 0.432, 0.443 and 0.372 at 0.15 eV, and their mean is λ = 0.416. Each group's standard deviation over the patterns, as a share of its mean and pooled over the supercells, is 0.18, 0.18, 0.23, 0.26 and 0.12. Times its part of λ and over √3, these give 0.0098, 0.0121, 0.0130, 0.0100 and 0.0026, which in quadrature are the sampling error. The other errors are the difference from the smaller supercell, the average's largest change over the widths at which its mesh keeps half its density of states, and the density of states' error, given above:

| Sampling | Difference from the smaller cell, its sampling included | Gaussians' width in the average | In the density of states | In quadrature |
| --- | --- | --- | --- | --- |
| 0.023 | 0.039 | 0.103 | 0.008 | 0.113 |

At 47.99 K for each THz the groups' frequencies are 45, 67, 87, 123 and 168 K. Weighted by their parts of λ, their logarithmic mean is ω_log = 78 K and their root mean square is ω₂ = 92 K.

Allen and Dynes's formula is Tc = f₁ f₂ (ω_log/1.2) exp[−1.04 (1 + λ)/(λ − μ* (1 + 0.62 λ))], with f₁ = [1 + (λ/(2.46 (1 + 3.8 μ*)))^(3/2)]^(1/3) and f₂ = 1 + (ω₂/ω_log − 1) λ²/(λ² + (1.82 (1 + 6.3 μ*) ω₂/ω_log)²). It is zero where the denominator isn't positive. For μ* = 0.1 the denominator is 0.290, f₁ = 1.014 and f₂ = 1.003. In K, at λ and at the two ends of its bar:

| Coulomb repulsion μ*, a setting | At λ = 0.42 | At λ = 0.30 | At λ = 0.53 |
| --- | --- | --- | --- |
| 0 | 1.9 | 0.75 | 3.4 |
| 0.1 | 0.41 | 0.04 | 1.2 |
| 0.13 | 0.19 | under 0.01 | 0.77 |
| 0.16 | 0.07 | under 0.01 | 0.44 |

The electrons' heat capacity is γT, with γ = (π²k²/3) × 0.2335 per eV and atom × (1 + λ) = 0.779 mJ/K² for a mole of atoms.

The density's relative error, 0.019, moves both factors, and λ's other errors come to 0.113, so γ's bar is 0.550 × √(0.113² + [0.019 × (1 + 2λ)]²) = 0.065 mJ/K². The smaller supercell has ω_log = 80 K.

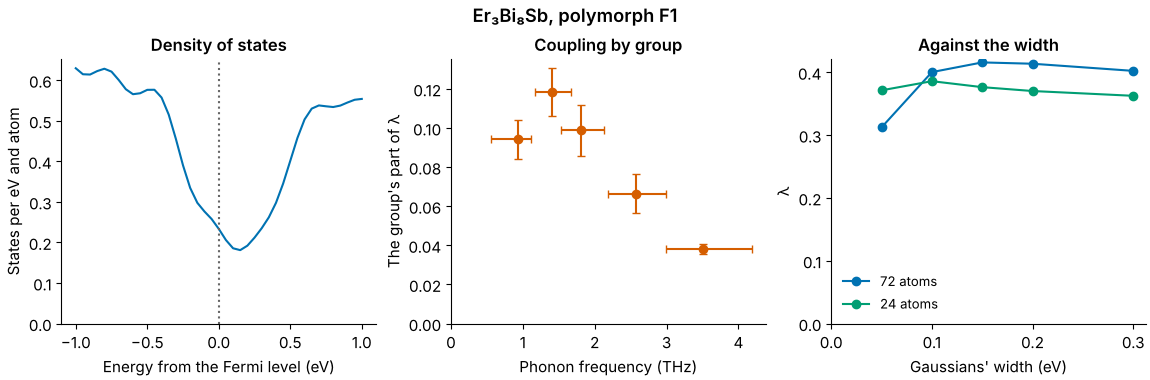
The density of states of both spins, with Gaussians of 0.1 eV (left). Each group of phonons' part of the coupling λ in the main supercell, with its range of frequencies and its sampling error (middle). The whole of λ against the width of the Gaussians that stand for the Fermi surface, at a fixed density of states (right).

### Limits

The main supercell holds 3 of the phonons' wave vectors, and the smaller one Γ alone. In the smaller one, pairs of different states have 72% of the weight, against 93% in the main one, and the states' own shifts stand in for the rest.

The Coulomb repulsion μ* wasn't calculated, so the temperature is given for several settings, and always with the same mean phonon.

Every mode takes its group's mean correction to the stiffness, though the coupling itself softens the modes that couple most. Using the mean therefore tends to underestimate λ, which no bar covers.

The theory is isotropic and harmonic. Spin polarisation, spin fluctuations and spin–orbit coupling are left out, and no bar covers those or the functional's error.

The 4f electrons are held in the core, so their moments' breaking of pairs is left out.

Relaxed in PET-MAD the atoms moved by up to 0.19 Å, so its curvatures were taken at DFT's positions.

### Wall time and hardware

Phonons by finite displacements in PET-MAD, supercells of 72 and 24 atoms: 45 s of wall time on 16 virtual x86-64 CPUs (AMD EPYC), loading included
VASP, r²SCAN+rVV10, 24 atoms on 90 wave vectors: 1401 s of wall time on 60 virtual x86-64 CPUs
VASP, r²SCAN+rVV10, displaced supercell of 72 atoms on 6 wave vectors: a median of 2478 s of wall time each over 30 runs, on 60 virtual x86-64 CPUs
VASP, r²SCAN+rVV10, displaced supercell of 24 atoms on 18 wave vectors: a median of 246 s of wall time each over 30 runs, on 60 virtual x86-64 CPUs
